# Powder patterns and thermal motion: Mn2Si3S9O, polymorph S473

DFT here is VASP in r²SCAN+rVV10.

The nominal charges in Mn2Si3S9O are Mn +4, Si +4, S -2 and O -2.

The phonons here are calculated in the learned interatomic potential that was used for the structure search.

A powder pattern is how a laboratory would recognise the phase. The lines' places follow from the cell by Bragg's law, λ = 2d sin θ, and their strengths from the structure factor F = Σ f·exp(−2π² g·U·g)·exp(2πi g·r), summed over the atoms. Here g is the reciprocal vector of length 1/d, r an atom's place, U its tensor of mean square displacements, and f its scattering strength. For X-rays f starts at the atomic number and falls with sin θ/λ, and for neutrons it's a fixed length, which doesn't grow with the atomic number. Both come from standard tables for neutral, natural atoms. The wavelength is set to λ = 1.5406 Å (copper Kα₁) throughout.

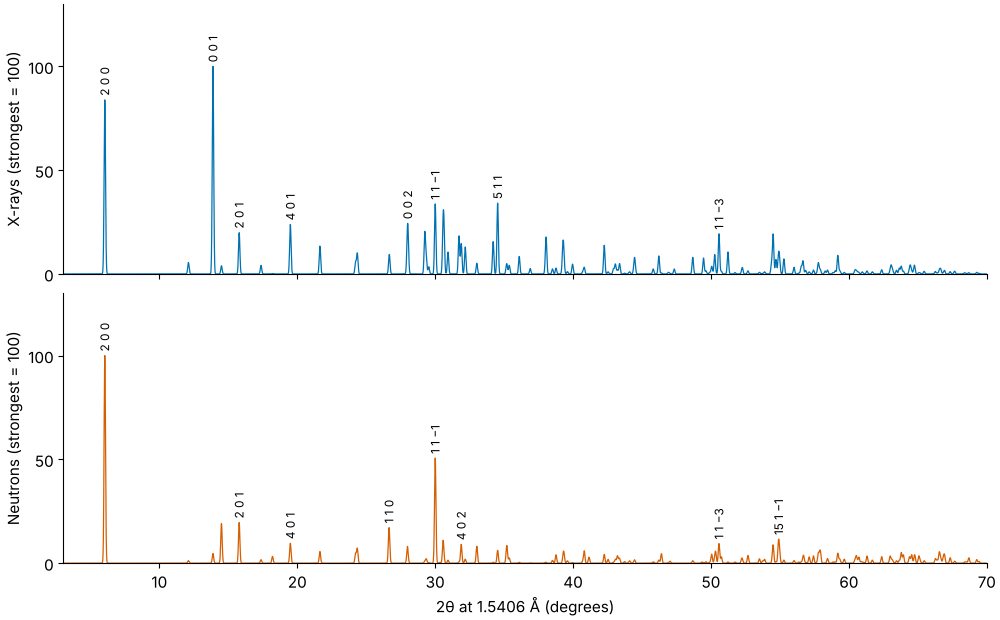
The calculated powder pattern of S473, for X-rays (top) and neutrons (bottom). Lines are given a full width of 0.12°, and some strong peaks are labelled, in the conventional cell of S473, by the reflection that adds the most at their top.

## Polymorph S473

DFT's static cell, in Cm, has a = 29.259, b = 3.357 and c = 6.370 Å, with α = 90.0°, β = 96.6° and γ = 90.0°. The thermal strain comes from the learned potential's phonons in twelve strained cells. To first order it is the elastic compliance times Σ E·γ/V, where E is a mode's energy with its zero-point part, γ its Grüneisen tensor and V the volume. At 300 K that gives 0.51%, 0.23% and 0.68% along a, b and c. The cell then has a = 29.409, b = 3.364 and c = 6.413 Å, with α = 90.0°, β = 96.6° and γ = 90.0°, which is 1.4% larger in volume. The fractional coordinates are left as DFT's.

### Thermal motion

An atom of mass m has U = Σ E·e·e*/(m·ω²), averaged over the mesh's wave vectors and summed over the branches, where E is a mode's energy with its zero-point part and e the atom's part of its eigenvector. These come from the learned potential's harmonic phonons, on a mesh of 22×12×4. A finite mesh misses a little of the longest waves' motion. At 300 K the distinct sites have the following, in Å², with B = 8π²U for the mean.

| Element and Wyckoff letter | x | y | z | Least U | Middle | Greatest | Mean U | B |
| --- | --- | --- | --- | --- | --- | --- | --- | --- |
| O a | 0.7503 | 0.5000 | 0.3585 | 0.0088 | 0.0191 | 0.0260 | 0.0179 | 1.42 |
| Si a | 0.5954 | 0.5000 | 0.0174 | 0.0073 | 0.0108 | 0.0152 | 0.0111 | 0.88 |
| Si a | 0.7938 | 0.5000 | 0.2204 | 0.0072 | 0.0085 | 0.0206 | 0.0121 | 0.95 |
| Si a | 0.6949 | 0.5000 | 0.3665 | 0.0070 | 0.0087 | 0.0156 | 0.0104 | 0.82 |
| S a | 0.6754 | 0.0000 | 0.5439 | 0.0077 | 0.0121 | 0.0242 | 0.0147 | 1.16 |
| S a | 0.5708 | 0.0000 | 0.8219 | 0.0080 | 0.0130 | 0.0192 | 0.0134 | 1.06 |
| S a | 0.6685 | 0.5000 | 0.0426 | 0.0111 | 0.0129 | 0.0153 | 0.0131 | 1.03 |
| S a | 0.9695 | 0.0000 | 0.9610 | 0.0135 | 0.0147 | 0.0181 | 0.0154 | 1.22 |
| S a | 0.5654 | 0.5000 | 0.3032 | 0.0103 | 0.0133 | 0.0161 | 0.0132 | 1.04 |
| S a | 0.8518 | 0.5000 | 0.4538 | 0.0095 | 0.0102 | 0.0236 | 0.0145 | 1.14 |
| S a | 0.9593 | 0.5000 | 0.4741 | 0.0105 | 0.0106 | 0.0208 | 0.0139 | 1.10 |
| S a | 0.7904 | 0.0000 | 0.0087 | 0.0084 | 0.0186 | 0.0208 | 0.0159 | 1.26 |
| S a | 0.9021 | 0.0000 | 0.9911 | 0.0119 | 0.0235 | 0.0257 | 0.0204 | 1.61 |
| Mn a | 0.5068 | 0.0000 | 0.1880 | 0.0102 | 0.0124 | 0.0245 | 0.0157 | 1.24 |
| Mn a | 0.9058 | 0.0000 | 0.3742 | 0.0085 | 0.0100 | 0.0226 | 0.0137 | 1.08 |

| T (K) | Mean U of O | Mean U of Si | Mean U of S | Mean U of Mn |
| --- | --- | --- | --- | --- |
| 0 | 0.0043 | 0.0024 | 0.0031 | 0.0025 |
| 100 | 0.0075 | 0.0046 | 0.0059 | 0.0055 |
| 200 | 0.0125 | 0.0078 | 0.0103 | 0.0100 |
| 300 | 0.0179 | 0.0112 | 0.0149 | 0.0147 |
| 400 | 0.0235 | 0.0147 | 0.0197 | 0.0195 |
| 600 | 0.0348 | 0.0217 | 0.0293 | 0.0291 |
| 900 | 0.0518 | 0.0324 | 0.0438 | 0.0435 |

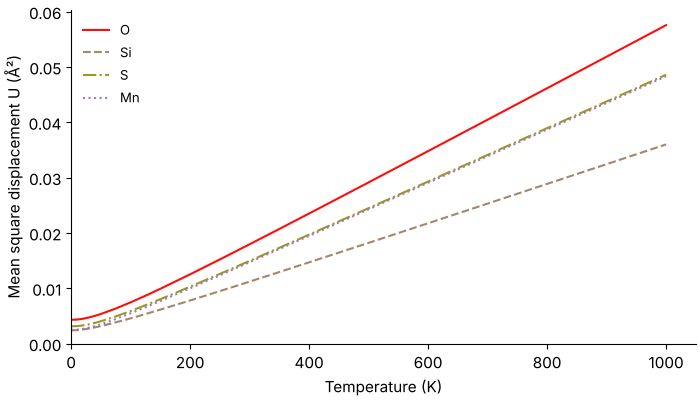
The harmonic mean square displacement along one direction in S473, averaged over directions and over each element's atoms. What remains at 0 K is zero-point motion.

### The strongest X-ray line, worked through

For 0 0 1, d = 6.3708 Å, so 2θ = 13.89° and sin θ/λ = 0.0785 per Å. Each element's sum is over its atoms in the calculated cell of 15, and holds their phases and thermal factors.

| Element | f (electrons) | Sum, real part | Imaginary part |
| --- | --- | --- | --- |
| O | 7.52 | −0.622 | 0.767 |
| Si | 12.74 | 0.506 | 1.820 |
| S | 14.81 | 1.124 | 0.239 |
| Mn | 23.39 | −0.321 | 1.617 |

Adding f times each sum gives |F| = 71.2 electrons. The line's strength is |F|² times the number of equivalent reflections, 2, times the Lorentz and polarisation factor (1 + cos²2θ)/(sin²θ·cos θ) = 133.8. Neutrons have the same form without the factor 1 + cos²2θ.

### Lines

From 2θ = 3.1° to 70°, 138 distinct reflections reach 1% of the strongest for X-rays or for neutrons. Reflections that overlap are listed apart.

| h k l | d (Å) | 2θ (°) | Equivalents | X-ray F (electrons) | X-ray strength (strongest = 100) | Neutron F (fm) | Neutron strength (strongest = 100) |
| --- | --- | --- | --- | --- | --- | --- | --- |
| 2 0 0 | 14.6072 | 6.05 | 2 | 28.2 | 83.9 | 14.7 | 100.0 |
| 4 0 0 | 7.3036 | 12.11 | 2 | 14.6 | 5.5 | 3.2 | 1.2 |
| 0 0 1 | 6.3708 | 13.89 | 2 | 71.2 | 100.0 | 7.2 | 4.6 |
| 2 0 −1 | 6.1021 | 14.50 | 2 | 14.8 | 3.9 | 15.3 | 19.1 |
| 2 0 1 | 5.6082 | 15.79 | 2 | 36.1 | 19.9 | 16.9 | 19.5 |
| 4 0 −1 | 5.1000 | 17.37 | 2 | 18.2 | 4.1 | 5.4 | 1.7 |
| 6 0 0 | 4.8691 | 18.21 | 2 | 4.3 | 0.2 | 7.9 | 3.3 |
| 4 0 1 | 4.5490 | 19.50 | 2 | 49.2 | 23.8 | 14.5 | 9.6 |
| 6 0 −1 | 4.1027 | 21.64 | 2 | 41.1 | 13.4 | 12.3 | 5.6 |
| 6 0 1 | 3.6704 | 24.23 | 2 | 29.9 | 5.6 | 12.4 | 4.6 |
| 8 0 0 | 3.6518 | 24.35 | 2 | 39.9 | 9.9 | 15.4 | 7.0 |
| 1 1 0 | 3.3422 | 26.65 | 4 | 16.7 | 2.9 | 16.9 | 14.1 |
| 8 0 −1 | 3.3380 | 26.68 | 2 | 36.9 | 7.0 | 12.0 | 3.6 |
| 0 0 2 | 3.1854 | 27.99 | 2 | 56.5 | 14.8 | 18.3 | 7.6 |
| 3 1 0 | 3.1799 | 28.04 | 4 | 36.3 | 12.2 | 3.7 | 0.6 |
| 4 0 −2 | 3.0511 | 29.25 | 2 | 68.1 | 19.6 | 6.5 | 0.9 |
| 2 0 2 | 3.0404 | 29.35 | 2 | 42.4 | 7.5 | 10.0 | 2.1 |
| 8 0 1 | 3.0219 | 29.54 | 2 | 29.0 | 3.5 | 3.3 | 0.2 |
| 1 1 −1 | 2.9758 | 30.00 | 4 | 65.0 | 33.8 | 35.7 | 50.6 |
| 10 0 0 | 2.9214 | 30.58 | 2 | 73.2 | 20.6 | 23.3 | 10.4 |
| 5 1 0 | 2.9155 | 30.64 | 4 | 47.2 | 17.0 | 5.8 | 1.3 |
| 3 1 −1 | 2.8888 | 30.93 | 4 | 37.6 | 10.5 | 6.2 | 1.4 |
| 6 0 −2 | 2.8181 | 31.73 | 2 | 71.9 | 18.3 | 5.8 | 0.6 |
| 4 0 2 | 2.8041 | 31.89 | 2 | 45.2 | 7.1 | 21.3 | 8.1 |
| 3 1 1 | 2.8034 | 31.90 | 4 | 32.7 | 7.5 | 5.4 | 1.0 |
| 10 0 −1 | 2.7793 | 32.18 | 2 | 61.5 | 13.0 | 10.5 | 1.9 |
| 5 1 −1 | 2.7106 | 33.02 | 4 | 28.2 | 5.2 | 15.7 | 8.2 |
| 7 1 0 | 2.6192 | 34.21 | 4 | 50.9 | 15.6 | 3.6 | 0.4 |
| 5 1 1 | 2.5954 | 34.53 | 4 | 76.1 | 34.1 | 14.2 | 6.2 |
| 8 0 −2 | 2.5500 | 35.16 | 2 | 29.1 | 2.4 | 14.5 | 3.1 |
| 10 0 1 | 2.5470 | 35.21 | 2 | 32.8 | 3.0 | 20.3 | 6.1 |
| 6 0 2 | 2.5355 | 35.37 | 2 | 38.6 | 4.2 | 13.0 | 2.5 |
| 7 1 −1 | 2.4864 | 36.10 | 4 | 39.7 | 8.4 | 3.9 | 0.4 |
| 12 0 0 | 2.4345 | 36.89 | 2 | 32.0 | 2.6 | 3.2 | 0.1 |
| 12 0 −1 | 2.3666 | 37.99 | 2 | 28.6 | 2.0 | 4.7 | 0.3 |
| 7 1 1 | 2.3633 | 38.05 | 4 | 59.2 | 16.7 | 2.8 | 0.2 |
| 9 1 0 | 2.3360 | 38.51 | 4 | 22.9 | 2.4 | 7.3 | 1.3 |
| 1 1 −2 | 2.3211 | 38.76 | 4 | 24.9 | 2.8 | 12.7 | 4.0 |
| 3 1 −2 | 2.2939 | 39.24 | 4 | 39.6 | 7.0 | 4.2 | 0.4 |
| 1 1 2 | 2.2909 | 39.30 | 4 | 48.3 | 10.3 | 12.6 | 3.8 |
| 10 0 −2 | 2.2880 | 39.35 | 2 | 36.3 | 2.9 | 14.7 | 2.6 |
| 8 0 2 | 2.2745 | 39.59 | 2 | 22.7 | 1.1 | 9.7 | 1.1 |
| 9 1 −1 | 2.2543 | 39.96 | 4 | 33.3 | 4.7 | 3.2 | 0.2 |
| 5 1 −2 | 2.2149 | 40.70 | 4 | 15.9 | 1.0 | 6.1 | 0.8 |
| 3 1 2 | 2.2094 | 40.81 | 4 | 27.6 | 3.1 | 16.1 | 5.9 |
| 12 0 1 | 2.1917 | 41.15 | 2 | 4.9 | 0.0 | 16.1 | 2.9 |
| 9 1 1 | 2.1368 | 42.26 | 4 | 57.5 | 12.5 | 12.2 | 3.2 |
| 2 0 −3 | 2.1367 | 42.26 | 2 | 26.7 | 1.3 | 9.8 | 1.0 |
| 0 0 3 | 2.1236 | 42.54 | 2 | 23.6 | 1.0 | 13.1 | 1.8 |
| 4 0 −3 | 2.1050 | 42.93 | 2 | 36.5 | 2.4 | 6.4 | 0.4 |
| 7 1 −2 | 2.0987 | 43.07 | 4 | 36.2 | 4.7 | 9.6 | 1.9 |
| 5 1 2 | 2.0918 | 43.22 | 4 | 23.2 | 1.9 | 13.1 | 3.5 |
| 11 1 0 | 2.0846 | 43.37 | 4 | 37.3 | 5.0 | 9.7 | 1.9 |
| 11 1 −1 | 2.0362 | 44.46 | 4 | 44.6 | 6.7 | 9.0 | 1.6 |
| 6 0 −3 | 2.0340 | 44.51 | 2 | 30.5 | 1.6 | 1.7 | 0.0 |
| 4 0 3 | 1.9791 | 45.81 | 2 | 39.0 | 2.4 | 8.5 | 0.7 |
| 9 1 −2 | 1.9627 | 46.22 | 4 | 53.0 | 8.7 | 9.0 | 1.5 |
| 7 1 2 | 1.9551 | 46.41 | 4 | 12.5 | 0.5 | 15.9 | 4.6 |
| 14 0 1 | 1.9189 | 47.33 | 2 | 40.5 | 2.4 | 0.8 | 0.0 |
| 6 0 3 | 1.8694 | 48.67 | 2 | 50.7 | 3.5 | 8.0 | 0.5 |
| 13 1 0 | 1.8687 | 48.69 | 4 | 41.0 | 4.6 | 6.2 | 0.6 |
| 13 1 −1 | 1.8413 | 49.46 | 4 | 53.9 | 7.7 | 3.7 | 0.2 |
| 12 0 2 | 1.8352 | 49.64 | 2 | 33.7 | 1.5 | 9.0 | 0.7 |
| 11 1 −2 | 1.8212 | 50.04 | 4 | 32.5 | 2.7 | 15.5 | 3.8 |
| 10 0 −3 | 1.8201 | 50.08 | 2 | 29.2 | 1.1 | 8.5 | 0.6 |
| 9 1 2 | 1.8136 | 50.27 | 4 | 60.1 | 9.2 | 11.2 | 2.0 |
| 16 0 −1 | 1.8112 | 50.34 | 2 | 18.6 | 0.4 | 25.0 | 4.9 |
| 1 1 −3 | 1.8031 | 50.58 | 4 | 87.8 | 19.3 | 24.6 | 9.4 |
| 3 1 −3 | 1.7974 | 50.75 | 4 | 22.7 | 1.3 | 14.0 | 3.0 |
| 1 1 3 | 1.7818 | 51.23 | 4 | 65.9 | 10.6 | 6.1 | 0.6 |
| 8 0 3 | 1.7504 | 52.22 | 2 | 19.4 | 0.4 | 14.1 | 1.5 |
| 13 1 1 | 1.7486 | 52.27 | 4 | 35.3 | 2.9 | 9.9 | 1.4 |
| 3 1 3 | 1.7362 | 52.68 | 4 | 25.6 | 1.5 | 16.0 | 3.7 |
| 7 1 −3 | 1.7110 | 53.51 | 4 | 18.9 | 0.8 | 12.2 | 2.1 |
| 16 0 1 | 1.7041 | 53.75 | 2 | 16.3 | 0.3 | 12.5 | 1.1 |
| 12 0 −3 | 1.7000 | 53.89 | 2 | 30.6 | 1.0 | 16.1 | 1.8 |
| 15 1 0 | 1.6856 | 54.39 | 4 | 45.4 | 4.4 | 1.6 | 0.0 |
| 13 1 −2 | 1.6836 | 54.46 | 4 | 19.1 | 0.8 | 10.8 | 1.6 |
| 0 2 0 | 1.6821 | 54.51 | 2 | 132.2 | 18.5 | 33.5 | 7.7 |
| 11 1 2 | 1.6764 | 54.71 | 4 | 57.6 | 7.0 | 6.8 | 0.6 |
| 5 1 3 | 1.6715 | 54.88 | 4 | 24.9 | 1.3 | 11.0 | 1.6 |
| 15 1 −1 | 1.6711 | 54.90 | 4 | 56.0 | 6.5 | 19.9 | 5.4 |
| 2 2 0 | 1.6711 | 54.90 | 4 | 16.7 | 0.6 | 13.9 | 2.6 |
| 16 0 −2 | 1.6690 | 54.97 | 2 | 75.4 | 5.9 | 26.8 | 4.9 |
| 14 0 2 | 1.6603 | 55.29 | 2 | 84.0 | 7.2 | 14.8 | 1.5 |
| 9 1 −3 | 1.6403 | 56.02 | 4 | 39.7 | 3.1 | 9.3 | 1.1 |
| 0 2 1 | 1.6264 | 56.54 | 4 | 42.6 | 3.5 | 6.6 | 0.6 |
| 18 0 0 | 1.6230 | 56.67 | 2 | 79.6 | 6.1 | 16.4 | 1.7 |
| 2 2 −1 | 1.6217 | 56.72 | 4 | 9.1 | 0.2 | 14.2 | 2.6 |
| 18 0 −1 | 1.6179 | 56.86 | 2 | 41.9 | 1.7 | 6.6 | 0.3 |
| 2 2 1 | 1.6112 | 57.12 | 4 | 23.1 | 1.0 | 15.3 | 3.0 |
| 2 0 −4 | 1.6033 | 57.43 | 2 | 45.3 | 1.9 | 23.5 | 3.5 |
| 4 0 −4 | 1.5947 | 57.77 | 2 | 36.0 | 1.2 | 7.2 | 0.3 |
| 7 1 3 | 1.5943 | 57.79 | 4 | 46.7 | 4.0 | 17.8 | 4.0 |
| 0 0 4 | 1.5927 | 57.85 | 2 | 24.0 | 0.5 | 15.1 | 1.4 |
| 15 1 1 | 1.5908 | 57.92 | 4 | 33.8 | 2.1 | 20.4 | 5.2 |
| 14 0 −3 | 1.5821 | 58.27 | 2 | 39.4 | 1.4 | 3.8 | 0.1 |
| 4 2 1 | 1.5777 | 58.45 | 4 | 32.3 | 1.9 | 13.4 | 2.2 |
| 2 0 4 | 1.5641 | 59.01 | 2 | 41.5 | 1.5 | 9.9 | 0.6 |
| 11 1 −3 | 1.5596 | 59.20 | 4 | 71.2 | 8.9 | 19.9 | 4.8 |
| 6 2 −1 | 1.5564 | 59.33 | 4 | 27.2 | 1.3 | 12.0 | 1.7 |
| 13 1 2 | 1.5485 | 59.66 | 4 | 20.9 | 0.8 | 12.7 | 1.9 |
| 17 1 0 | 1.5304 | 60.44 | 4 | 28.5 | 1.4 | 5.2 | 0.3 |
| 6 2 1 | 1.5292 | 60.49 | 4 | 19.0 | 0.6 | 11.5 | 1.6 |
| 8 2 0 | 1.5278 | 60.55 | 4 | 26.0 | 1.1 | 15.0 | 2.6 |
| 17 1 −1 | 1.5239 | 60.73 | 4 | 17.2 | 0.5 | 15.4 | 2.8 |
| 16 0 2 | 1.5110 | 61.30 | 2 | 35.6 | 1.0 | 17.1 | 1.7 |
| 9 1 3 | 1.5104 | 61.33 | 4 | 17.1 | 0.5 | 12.7 | 1.8 |
| 8 2 −1 | 1.5022 | 61.70 | 4 | 25.3 | 1.0 | 11.2 | 1.4 |
| 0 2 2 | 1.4875 | 62.38 | 4 | 35.2 | 1.9 | 16.6 | 3.1 |
| 13 1 −3 | 1.4745 | 62.99 | 4 | 28.2 | 1.2 | 17.1 | 3.2 |
| 4 2 −2 | 1.4731 | 63.06 | 4 | 45.0 | 3.1 | 5.9 | 0.4 |
| 2 2 2 | 1.4719 | 63.11 | 4 | 27.2 | 1.1 | 9.3 | 0.9 |
| 6 0 4 | 1.4648 | 63.45 | 2 | 48.7 | 1.8 | 14.4 | 1.1 |
| 20 0 −1 | 1.4608 | 63.65 | 2 | 42.9 | 1.4 | 13.7 | 1.0 |
| 20 0 0 | 1.4607 | 63.65 | 2 | 43.9 | 1.4 | 8.0 | 0.3 |
| 10 2 0 | 1.4578 | 63.80 | 4 | 50.2 | 3.7 | 21.7 | 5.1 |
| 17 1 1 | 1.4546 | 63.95 | 4 | 30.4 | 1.4 | 19.2 | 4.0 |
| 3 1 −4 | 1.4459 | 64.38 | 4 | 29.6 | 1.3 | 14.9 | 2.4 |
| 6 2 −2 | 1.4444 | 64.46 | 4 | 47.6 | 3.3 | 5.0 | 0.3 |
| 4 2 2 | 1.4425 | 64.55 | 4 | 30.1 | 1.3 | 19.4 | 4.0 |
| 10 2 −1 | 1.4391 | 64.72 | 4 | 42.0 | 2.5 | 9.4 | 0.9 |
| 17 1 −2 | 1.4381 | 64.77 | 4 | 39.7 | 2.3 | 18.1 | 3.5 |
| 5 1 −4 | 1.4327 | 65.05 | 4 | 12.9 | 0.2 | 9.9 | 1.0 |
| 15 1 2 | 1.4321 | 65.08 | 4 | 14.8 | 0.3 | 15.0 | 2.4 |
| 1 1 4 | 1.4305 | 65.16 | 4 | 17.9 | 0.5 | 10.1 | 1.1 |
| 11 1 3 | 1.4248 | 65.46 | 4 | 30.3 | 1.3 | 10.6 | 1.2 |
| 12 0 −4 | 1.4091 | 66.28 | 2 | 27.1 | 0.5 | 19.3 | 1.9 |
| 7 1 −4 | 1.4066 | 66.41 | 4 | 18.1 | 0.4 | 11.8 | 1.4 |
| 8 2 −2 | 1.4042 | 66.54 | 4 | 22.8 | 0.7 | 13.6 | 1.9 |
| 10 2 1 | 1.4036 | 66.57 | 4 | 23.2 | 0.7 | 18.5 | 3.5 |
| 8 0 4 | 1.4020 | 66.65 | 2 | 40.3 | 1.1 | 9.2 | 0.4 |
| 6 2 2 | 1.4017 | 66.67 | 4 | 26.6 | 1.0 | 12.3 | 1.6 |
| 19 1 0 | 1.3985 | 66.85 | 4 | 18.4 | 0.5 | 16.0 | 2.6 |
| 19 1 −1 | 1.3969 | 66.93 | 4 | 34.8 | 1.6 | 19.0 | 3.7 |
| 15 1 −3 | 1.3892 | 67.35 | 4 | 15.8 | 0.3 | 13.5 | 1.8 |
| 5 1 4 | 1.3652 | 68.70 | 4 | 22.0 | 0.6 | 16.2 | 2.6 |
| 10 2 −2 | 1.3553 | 69.27 | 4 | 24.8 | 0.8 | 13.3 | 1.7 |

## Limits

Texture, absorption, anomalous scattering and diffuse scattering are left out. The neutron pattern is the nuclei's alone, with no magnetic lines. No separate long-range electric term is added to the phonons, so the splitting of longitudinal from transverse optical modes is missing at Γ and rough near it. Fluorescence from Mn would raise the background at this wavelength (copper Kα₁).
